# Isotope shifts of the vibrations: La2GaCu10Si5Sb6, polymorph F1

La2GaCu10Si5Sb6 is treated as an alloy, with no charges.

The state of this polymorph that was run is F1-1.

The modes are from r²SCAN+rVV10, in our DFT code. The log of the vibrations tells of the occupations.

Changing an isotope changes the masses and leaves the force constants alone, so the shifts show which atoms each line belongs to. The dynamical matrix was built again from the force constants that were calculated for the vibrations at Γ, with each of the elements below in turn given another mass, and modes were paired by the overlap of their eigenvectors. A star marks a pair whose squared overlap is under 0.7, where the new mass mixes neighbouring modes and the shift means little. The masses are physical constants.

| Element | Usual mass (amu) | Substituted mass (amu) |
| --- | --- | --- |
| Si | 28.085 | 29.974 |
| Cu | 63.546 | 64.928 |
| Ga | 69.723 | 70.925 |
| Sb | 121.760 | 122.904 |

| cm⁻¹ | Symmetry | Si's share (%), and shift with ³⁰Si (cm⁻¹) | Cu's share (%), and shift with ⁶⁵Cu (cm⁻¹) | Ga's share (%), and shift with ⁷¹Ga (cm⁻¹) | Sb's share (%), and shift with ¹²³Sb (cm⁻¹) |
| --- | --- | --- | --- | --- | --- |
| 35.7 | A | 3, -0.04 | 31, -0.12 | 2, -0.01 | 54, -0.09 |
| 40.1 | A | 9, -0.12 | 37, -0.16 | 1, 0.00 | 34, -0.06 |
| 42.0 | A | 8, -0.11 | 37, -0.17 | 6, -0.02 | 41, -0.08 |
| 43.0 | A | 2, -0.03 | 27, -0.13 | 7, -0.02 | 53, -0.11 |
| 52.8 | A | 7, -0.12 | 37, -0.21 | 10, -0.05 | 40, -0.10 |
| 55.7 | A | 5, -0.10 | 41, -0.25 | 2, -0.01 | 46, -0.12 |
| 56.4 | A | 12, -0.22 | 53, -0.32 | 4, -0.02 | 30, -0.08 |
| 65.8 | A | 4, -0.08 | 16, -0.12 | 1, -0.01 | 73, -0.22 |
| 68.4 | A | 1, -0.02 | 23, -0.17 | 3, -0.02 | 53, -0.17 |
| 71.9 | A | 5, -0.13 | 26, -0.20 | 4, -0.02 | 44, -0.15 |
| 73.8 | A | 6, -0.14 | 25, -0.20 | 4, -0.03 | 60, -0.21 |
| 75.9 | A | 8, -0.21 | 33, -0.27 | 3, -0.02 | 50, -0.18 |
| 76.4 | A | 5, -0.12 | 36, -0.29 | 1, 0.00 | 55, -0.20 |
| 78.1 | A | 1, -0.03 | 23, -0.19 | 6, -0.04 | 54, -0.20 |
| 79.1 | A | 4, -0.10 | 29, -0.25 | 1, -0.01 | 44, -0.16 |
| 85.7 | A | 3, -0.08 | 31, -0.29 | 0, 0.00 | 49, -0.20 |
| 90.2 | A | 9, -0.27 | 79, -0.77 | 2, -0.02 | 9, -0.04 |
| 93.2 | A | 5, -0.16 | 25, -0.26 | 8, -0.07 | 28, -0.12 |
| 101.4 | A | 2, -0.08 | 49, -0.53 | 6, -0.05 | 26, -0.12 |
| 103.0 | A | 5, -0.16 | 41, -0.46 | 3, -0.02 | 40, -0.19 |
| 109.6 | A | 5, -0.17 | 36, -0.45 | 1, -0.01 | 49, -0.25 |
| 110.6 | A | 0, -0.01 | 6, -0.07 | 0, 0.00 | 18, -0.09 |
| 114.4 | A | 8, -0.32 | 68, -0.83 | 2, -0.02 | 15, -0.08 |
| 115.7 | A | 3, -0.10 | 23, -0.29 | 5, -0.05 | 33, -0.18 |
| 117.7 | A | 1, -0.03 | 20, -0.25 | 1, -0.01 | 15, -0.08 |
| 119.1 | A | 2, -0.09 | 70, -0.90 | 0, 0.00 | 22, -0.12 |
| 122.7 | A | 2, -0.08 | 54, -0.71 | 3, -0.03 | 18, -0.10 |
| 123.7 | A | 1, -0.04 | 56, -0.74 | 0, 0.00 | 32, -0.19 |
| 125.1 | A | 2, -0.10 | 79, -1.06 | 13, -0.14 | 5, -0.03 |
| 127.2 | A | 3, -0.14 | 54, -0.74 | 3, -0.04 | 28, -0.17 |
| 130.8 | A | 7, -0.30 | 58, -0.80 | 2, -0.02 | 31, -0.19 |
| 133.5 | A | 1, -0.07 | 57, -0.80 | 11, -0.13 | 17, -0.10 |
| 139.2 | A | 1, -0.05 | 76, -1.15 | 2, -0.03 | 14, -0.09 |
| 139.8 | A | 1, -0.05 | 49, -0.73 | 16, -0.18 | 23, -0.15 |
| 143.6 | A | 12, -0.68 | 62, -0.95 | 7, -0.08 | 16, -0.10 |
| 148.3 | A | 2, -0.11 | 65, -1.04 | 4, -0.05 | 24, -0.17 |
| 149.3 | A | 17, -0.81 | 63, -1.02 | 8, -0.11 | 10, -0.07 |
| 149.7 | A | 3, -0.16 | 57, -0.92 | 6, -0.07 | 29, -0.20 |
| 151.9 | A | 3, -0.19 | 54, -0.87 | 4, -0.04 | 36, -0.25 |
| 156.1 | A | 5, -0.26 | 83, -1.38 | 1, -0.01 | 11, -0.08 |
| 161.5 | A | 4, -0.26 | 75, -1.29 | 0, -0.01 | 20, -0.15 |
| 161.9 | A | 3, -0.15 | 51, -0.88 | 7, -0.09 | 36, -0.27 |
| 164.2 | A | 10, -0.58 | 51, -0.91 | 21, -0.30 | 17, -0.15 |
| 164.5 | A | 5, -0.32 | 54, -0.95 | 5, -0.06 | 33, -0.24 |
| 167.3 | A | 4, -0.54 | 84, -1.51 | 0, 0.00 | 11, -0.09 |
| 170.0 | A | 5, -0.48* | 55, -0.99 | 1, -0.01 | 35, -0.27 |
| 174.3 | A | 88, -4.36* | 11, -0.20 | 0, 0.00 | 1, -0.01 |
| 177.7 | A | 4, -0.24 | 74, -1.40 | 1, -0.01 | 21, -0.17 |
| 181.9 | A | 9, -0.52 | 53, -1.02 | 14, -0.21 | 24, -0.20 |
| 183.8 | A | 4, -0.21 | 73, -1.43 | 3, -0.04 | 19, -0.16 |
| 189.7 | A | 15, -0.96 | 77, -1.56 | 0, 0.00 | 8, -0.07 |
| 193.2 | A | 0, -0.01 | 55, -1.13 | 0, 0.00 | 44, -0.40 |
| 196.4 | A | 0, -0.01 | 55, -1.15 | 0, 0.00 | 45, -0.41 |
| 201.6 | A | 47, -2.96 | 50, -1.07 | 0, -0.01 | 2, -0.02 |
| 216.1 | A | 1, -0.10 | 59, -1.36 | 12, -0.22 | 27, -0.27 |
| 227.6 | A | 63, -4.49 | 37, -0.88 | 0, 0.00 | 1, -0.01 |
| 234.2 | A | 71, -5.65 | 21, -0.52 | 7, -0.19 | 1, -0.01 |
| 238.4 | A | 11, -0.51 | 28, -0.70 | 57, -1.10 | 3, -0.04 |
| 255.6 | A | 59, -4.71 | 41, -1.11 | 0, 0.00 | 0, 0.00 |
| 258.8 | A | 89, -7.31 | 10, -0.29 | 0, 0.00 | 1, -0.01 |
| 292.9 | A | 92, -8.58 | 8, -0.24 | 0, 0.00 | 0, 0.00 |
| 299.6 | A | 76, -7.21 | 24, -0.77 | 0, 0.00 | 0, 0.00 |
| 312.2 | A | 94, -9.39 | 6, -0.19 | 0, 0.00 | 0, 0.00 |
| 325.5 | A | 85, -8.85 | 10, -0.36 | 0, 0.00 | 4, -0.06 |
| 329.6 | A | 86, -9.07 | 14, -0.49 | 0, 0.00 | 0, 0.00 |
| 333.8 | A | 87, -9.23 | 13, -0.46 | 0, 0.00 | 0, 0.00 |
| 351.3 | A | 82, -9.19 | 17, -0.62 | 0, 0.00 | 1, -0.01 |
| 376.0 | A | 100, -11.98 | 0, -0.02 | 0, 0.00 | 0, 0.00 |
| 390.3 | A | 99, -12.37 | 1, -0.04 | 0, 0.00 | 0, 0.00 |

For a small change of mass, or a mode that the element dominates, and unless the mode mixes with a near one of its own symmetry, a shift is close to ω[√(1 − s(1 − m/m′)) − 1], where m and m′ are the two masses and s is the element's share of the kinetic energy. That is exact for a diatomic molecule, and for any mode to first order in the change of mass. For the mode at 390 cm⁻¹ (A) with ³⁰Si that is 390.3 × [√(1 − 0.990 × 0.0630) − 1] = -12.37 cm⁻¹, against -12.37 from the whole matrix. The shifts are harmonic, and leave out the change of volume and the disorder of a mixture of isotopes.

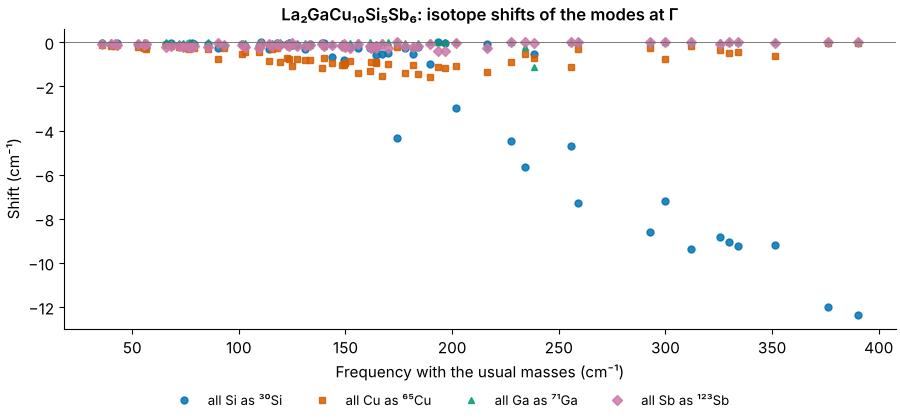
How far each real mode at Γ of polymorph F1 of La2GaCu10Si5Sb6 moves when all atoms of one element are given another isotope's mass.
